# Thermal expansion and heat capacity: Rb3Sb5Br28, polymorph S1

The nominal charges in Rb3Sb5Br28 are Rb +1, Sb +5 and Br -1.

The phonons here are calculated in the learned interatomic potential that was used for the structure search.

A harmonic crystal doesn't expand. A real one does because its frequencies change with strain, so that straining it can lower the phonons' free energy at the cost of some elastic energy. Two routes are taken. The first expands to first order about the static structure, which gives every direction. The second finds the least of the free energy over several volumes, which also gives the bulk modulus against temperature, but it keeps the static shape of the cell at each volume. Neither includes the change of frequency that the phonons' own amplitudes bring.

## Polymorph S1

The structure (P1, 36 atoms) was taken from DFT and relaxed again in the learned potential, since phonons need a structure at rest in the forces that are used. Its volume went from 34.608 to 34.259 Å³ per atom, a change of −1.0%, and the furthest that an atom moved within the cell was 0.247 Å. The conventional cell is then a = 9.054, b = 12.784 and c = 12.731 Å, with α = 64.6°, β = 70.1° and γ = 73.0°.

The force constants come from moving each of the 36 atoms of the primitive cell by ±0.02 Å along three axes, in a supercell of 1296 atoms whose shortest repeat is 38.0 Å. On a mesh of 10×8×6 wave vectors, which avoids Γ, the frequencies reach 9.36 THz and average 3.17 THz. The lowest is 0.07 THz, so none is imaginary.

The mesh's modes are spread as follows, per atom of the crystal. Each mode is divided among the elements by their shares of its kinetic energy.

| Frequency (THz) | All | Br | Rb | Sb |
| --- | --- | --- | --- | --- |
| 0.00 to 0.31 | 0.0154 | 0.0111 | 0.0012 | 0.0032 |
| 0.31 to 0.62 | 0.1304 | 0.0953 | 0.0091 | 0.0261 |
| 0.62 to 0.94 | 0.2233 | 0.1743 | 0.0169 | 0.0320 |
| 0.94 to 1.25 | 0.2897 | 0.2403 | 0.0215 | 0.0279 |
| 1.25 to 1.56 | 0.2591 | 0.2033 | 0.0332 | 0.0226 |
| 1.56 to 1.87 | 0.2697 | 0.1527 | 0.1019 | 0.0150 |
| 1.87 to 2.18 | 0.1179 | 0.0783 | 0.0361 | 0.0036 |
| 2.18 to 2.50 | 0.2279 | 0.2114 | 0.0129 | 0.0037 |
| 2.50 to 2.81 | 0.1888 | 0.1679 | 0.0117 | 0.0092 |
| 2.81 to 3.12 | 0.0104 | 0.0101 | 0.0001 | 0.0002 |
| 3.12 to 3.43 | 0.2764 | 0.2562 | 0.0030 | 0.0172 |
| 3.43 to 3.74 | 0.1615 | 0.1306 | 0.0012 | 0.0297 |
| 3.74 to 4.06 | 0.1073 | 0.0865 | 0.0009 | 0.0200 |
| 4.99 to 5.30 | 0.0973 | 0.0964 | 0.0001 | 0.0009 |
| 5.30 to 5.62 | 0.0693 | 0.0688 | 0.0001 | 0.0005 |
| 5.62 to 5.93 | 0.0304 | 0.0304 | 0.0000 | 0.0001 |
| 5.93 to 6.24 | 0.0529 | 0.0525 | 0.0000 | 0.0004 |
| 6.55 to 6.87 | 0.0251 | 0.0147 | 0.0000 | 0.0104 |
| 6.87 to 7.18 | 0.1214 | 0.0643 | 0.0001 | 0.0571 |
| 7.18 to 7.49 | 0.1295 | 0.0627 | 0.0001 | 0.0667 |
| 7.49 to 7.80 | 0.1258 | 0.0641 | 0.0001 | 0.0616 |
| 7.80 to 8.11 | 0.0148 | 0.0065 | 0.0000 | 0.0083 |
| 9.05 to 9.36 | 0.0556 | 0.0552 | 0.0000 | 0.0003 |

### Heat capacity and entropy

With x = hν/kT, a mode adds k·x²eˣ/(eˣ − 1)² to the heat capacity, k[x/(eˣ − 1) − ln(1 − e⁻ˣ)] to the entropy, and hν/2 + kT ln(1 − e⁻ˣ) to the free energy. These are averaged over the mesh, and given per atom. The mean square frequency is 15.43 THz², which corresponds to a Debye temperature of (h/k)·√(5⟨ν²⟩/3) = 243 K.

| T (K) | Free energy (meV) | Energy (meV) | Entropy (k) | Cv (k) | Cv (J/(g K)) |
| --- | --- | --- | --- | --- | --- |
| 0 | 19.67 | 19.67 | 0.0000 | 0.0000 | 0.0000 |
| 30 | 18.90 | 20.96 | 0.7963 | 1.1408 | 0.1101 |
| 40 | 18.06 | 22.09 | 1.1703 | 1.4604 | 0.1409 |
| 50 | 16.89 | 23.46 | 1.5239 | 1.7081 | 0.1648 |
| 75 | 12.74 | 27.64 | 2.3044 | 2.1344 | 0.2059 |
| 100 | 7.06 | 32.54 | 2.9573 | 2.3971 | 0.2313 |
| 125 | 0.07 | 37.90 | 3.5115 | 2.5644 | 0.2474 |
| 150 | −8.02 | 43.55 | 3.9894 | 2.6743 | 0.2580 |
| 200 | −26.98 | 55.38 | 4.7783 | 2.8013 | 0.2703 |
| 250 | −48.97 | 67.60 | 5.4112 | 2.8675 | 0.2767 |
| 300 | −73.45 | 80.05 | 5.9377 | 2.9058 | 0.2803 |
| 350 | −100.03 | 92.62 | 6.3876 | 2.9297 | 0.2826 |
| 400 | −128.42 | 105.28 | 6.7799 | 2.9455 | 0.2842 |
| 450 | −158.39 | 118.00 | 7.1275 | 2.9566 | 0.2852 |
| 500 | −189.78 | 130.76 | 7.4394 | 2.9646 | 0.2860 |
| 600 | −256.30 | 156.35 | 7.9810 | 2.9751 | 0.2870 |
| 700 | −327.10 | 182.02 | 8.4401 | 2.9815 | 0.2876 |
| 800 | −401.58 | 207.73 | 8.8385 | 2.9856 | 0.2880 |
| 900 | −479.29 | 233.47 | 9.1903 | 2.9885 | 0.2883 |
| 1000 | −559.87 | 259.23 | 9.5053 | 2.9906 | 0.2885 |

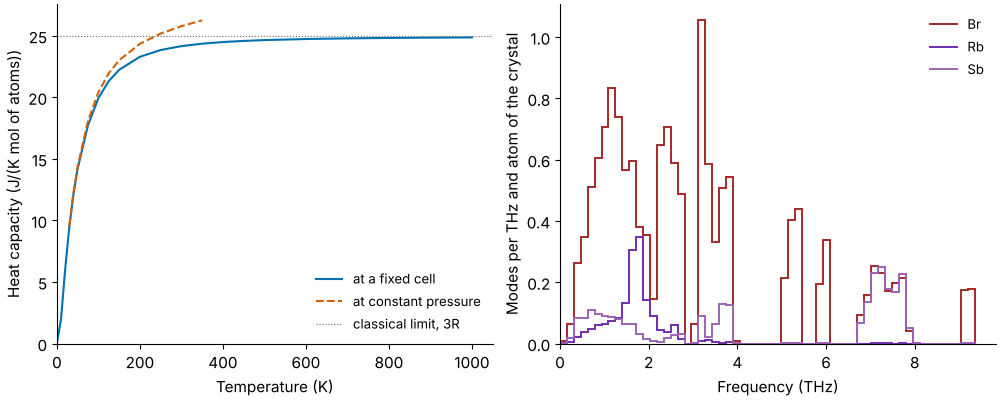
The lattice's heat capacity in S1 (left), and the density of the phonons from which it comes, divided among the elements by their shares of each mode's kinetic energy (right). The curve at constant pressure ends before the strain from warming passes 1.7% in the mean or 3% in one direction.

### Stiffness

The cell was strained by ±0.6% in each of the six Voigt directions, with shears as engineering strains, and its atoms were relaxed each time. x, y and z are the Cartesian axes in which the conventional cell's unit vectors are a = (−1.000, 0.000, −0.001), b = (−0.292, −0.350, −0.890), c = (−0.340, −0.940, 0.000). Stresses are in GPa, and positive in tension.

| Strain | xx | yy | zz | yz | xz | xy | Energy (meV/atom) | Largest shift (Å) |
| --- | --- | --- | --- | --- | --- | --- | --- | --- |
| +xx | 0.093 | 0.052 | 0.047 | −0.009 | −0.002 | −0.006 | 0.061 | 0.063 |
| −xx | −0.099 | −0.057 | −0.051 | 0.009 | 0.001 | 0.006 | 0.064 | 0.056 |
| +yy | 0.053 | 0.104 | 0.034 | 0.006 | 0.002 | 0.000 | 0.068 | 0.029 |
| −yy | −0.056 | −0.114 | −0.036 | −0.007 | −0.002 | 0.001 | 0.073 | 0.029 |
| +zz | 0.048 | 0.034 | 0.087 | 0.003 | 0.003 | 0.002 | 0.056 | 0.032 |
| −zz | −0.051 | −0.036 | −0.094 | −0.004 | −0.004 | −0.003 | 0.060 | 0.033 |
| +yz | −0.008 | 0.006 | 0.003 | 0.028 | 0.001 | −0.003 | 0.019 | 0.015 |
| −yz | 0.009 | −0.007 | −0.005 | −0.027 | −0.003 | 0.004 | 0.018 | 0.018 |
| +xz | −0.002 | 0.001 | 0.003 | 0.002 | 0.022 | 0.000 | 0.015 | 0.032 |
| −xz | 0.002 | −0.003 | −0.004 | −0.003 | −0.020 | 0.000 | 0.015 | 0.034 |
| +xy | −0.007 | −0.001 | 0.003 | −0.003 | 0.000 | 0.026 | 0.018 | 0.029 |
| −xy | 0.005 | 0.000 | −0.003 | 0.004 | 0.000 | −0.027 | 0.018 | 0.027 |

Each column of the stiffness is the difference between two such stresses over 0.012. So C₁₁ = (0.093 − (−0.099))/0.012 = 16.1 GPa. Making the matrix symmetric and giving it the relaxed structure's symmetry changes no entry by more than 0.1 GPa.

| C (GPa) | xx | yy | zz | yz | xz | xy |
| --- | --- | --- | --- | --- | --- | --- |
| xx | 16.1 | 9.1 | 8.2 | −1.5 | −0.3 | −1.0 |
| yy | 9.1 | 18.2 | 5.8 | 1.1 | 0.3 | −0.1 |
| zz | 8.2 | 5.8 | 15.0 | 0.6 | 0.6 | 0.5 |
| yz | −1.5 | 1.1 | 0.6 | 4.5 | 0.4 | −0.6 |
| xz | −0.3 | 0.3 | 0.6 | 0.4 | 3.5 | 0.0 |
| xy | −1.0 | −0.1 | 0.5 | −0.6 | 0.0 | 4.4 |

Its least eigenvalue is 2.8 GPa, so it resists every strain. Its inverse is the compliance S, and one over the sum of S's upper left nine entries is the static bulk modulus under even pressure, 10.4 GPa.

### Grüneisen parameters

The force constants were calculated again in each of the twelve strained cells. A mode with eigenvector e and angular frequency ω then has γᵢ = −⟨e|∂D/∂εᵢ|e⟩/(2ω²) = −∂ln ω/∂εᵢ, where D is the dynamical matrix, and its volume parameter is the mean of γ along x, y and z. The optical modes at Γ are these. Modes within 0.005 THz share their mean. No separate long-range electric term is added to the phonons, so the splitting of longitudinal from transverse optical modes is missing at Γ and rough near it.

| Mode | THz | Mostly | γ xx | γ yy | γ zz | γ volume |
| --- | --- | --- | --- | --- | --- | --- |
| 4 | 0.42 | Br 71% | 6.61 | 4.71 | 5.45 | 5.59 |
| 5 | 0.43 | Br 76% | 1.71 | 5.14 | −0.15 | 2.23 |
| 6 | 0.58 | Br 80% | 1.38 | 2.47 | 4.79 | 2.88 |
| 7 | 0.64 | Br 84% | 6.57 | 5.91 | −1.58 | 3.63 |
| 8 | 0.73 | Br 68% | 2.44 | 3.71 | 2.07 | 2.74 |
| 9 | 0.74 | Br 83% | 2.56 | 2.82 | 2.08 | 2.48 |
| 10 | 0.84 | Br 77% | 3.02 | 4.38 | 1.68 | 3.02 |
| 11 | 0.85 | Br 73% | 2.33 | 2.49 | 2.13 | 2.32 |
| 12 | 0.89 | Br 77% | 1.85 | 3.29 | 3.35 | 2.83 |
| 13 | 0.91 | Br 82% | 1.88 | 3.18 | 2.95 | 2.67 |
| 14 | 0.96 | Br 79% | 2.26 | 2.56 | 2.99 | 2.61 |
| 15 | 0.98 | Br 77% | 1.52 | 2.88 | 2.55 | 2.32 |
| 16 | 1.00 | Br 83% | 2.99 | 2.57 | 2.90 | 2.82 |
| 17 | 1.07 | Br 91% | 2.57 | 2.32 | 2.99 | 2.63 |
| 18 | 1.10 | Br 83% | 3.30 | 2.39 | 1.56 | 2.42 |
| 19 | 1.11 | Br 87% | 2.62 | 1.93 | 2.75 | 2.43 |
| 20 | 1.15 | Br 77% | 3.17 | 2.45 | 2.13 | 2.58 |
| 21 | 1.17 | Br 81% | 2.63 | 2.25 | 2.30 | 2.39 |
| 22 | 1.21 | Br 85% | 1.93 | 2.20 | 2.78 | 2.30 |
| 23 | 1.23 | Br 85% | 2.58 | 2.97 | 2.85 | 2.80 |
| 24 | 1.23 | Br 75% | 3.08 | 2.29 | 3.15 | 2.84 |
| 25 | 1.29 | Br 88% | 1.87 | 2.80 | 2.78 | 2.49 |
| 26 | 1.31 | Br 85% | 3.29 | 2.52 | 1.19 | 2.33 |
| 27 | 1.34 | Br 88% | 2.88 | 2.74 | 2.16 | 2.60 |
| 28 | 1.36 | Br 85% | 2.29 | 2.72 | 2.35 | 2.45 |
| 29 | 1.41 | Br 82% | 2.85 | 2.85 | 1.69 | 2.46 |
| 30 | 1.45 | Br 77% | 3.35 | 1.47 | 1.76 | 2.19 |
| 31 | 1.48 | Br 79% | 2.55 | 2.58 | 1.93 | 2.35 |
| 32 | 1.48 | Br 70% | 2.55 | 2.58 | 1.93 | 2.35 |
| 33 | 1.51 | Br 60% | 3.03 | 2.28 | 1.88 | 2.40 |
| 34 | 1.60 | Br 69% | 3.30 | 2.16 | 1.92 | 2.46 |
| 35 | 1.60 | Br 50% | 3.30 | 2.16 | 1.92 | 2.46 |
| 36 | 1.62 | Br 68% | 3.74 | 2.45 | 1.99 | 2.73 |
| 37 | 1.64 | Br 66% | 2.74 | 2.02 | 1.88 | 2.21 |
| 38 | 1.66 | Rb 51% | 2.37 | 2.05 | 1.65 | 2.02 |
| 39 | 1.67 | Br 54% | 2.64 | 1.83 | 2.09 | 2.19 |
| 40 | 1.74 | Br 67% | 2.58 | 2.83 | 2.00 | 2.47 |
| 41 | 1.78 | Br 51% | 2.23 | 2.44 | 1.87 | 2.18 |
| 42 | 1.80 | Br 48% | 2.92 | 1.46 | 1.77 | 2.05 |
| 43 | 1.84 | Br 54% | 3.18 | 1.74 | 2.09 | 2.34 |
| 44 | 1.87 | Br 51% | 1.65 | 2.58 | 2.05 | 2.09 |
| 45 | 1.95 | Br 78% | 2.68 | 2.61 | 1.87 | 2.39 |
| 46 | 2.01 | Br 76% | 3.67 | 1.80 | 2.56 | 2.68 |
| 47 | 2.09 | Br 59% | 2.85 | 1.59 | 1.99 | 2.15 |
| 48 | 2.20 | Br 93% | 1.16 | 1.36 | 0.89 | 1.14 |
| 49 | 2.25 | Br 94% | 1.10 | 1.18 | 1.34 | 1.20 |
| 50 | 2.29 | Br 95% | 0.58 | 0.68 | 0.77 | 0.68 |
| 51 | 2.29 | Br 91% | 0.60 | 0.79 | 1.33 | 0.91 |
| 52 | 2.36 | Br 96% | 1.00 | 0.83 | 1.10 | 0.98 |
| 53 | 2.42 | Br 91% | 0.18 | 0.65 | 0.39 | 0.41 |
| 54 | 2.45 | Br 95% | 1.07 | 1.08 | 0.85 | 1.00 |
| 55 | 2.48 | Br 93% | 1.20 | 0.71 | 0.84 | 0.92 |
| 56 | 2.52 | Br 84% | 0.85 | 1.42 | 1.73 | 1.34 |
| 57 | 2.54 | Br 93% | 1.44 | 0.92 | 1.25 | 1.20 |
| 58 | 2.60 | Br 88% | 0.58 | 1.00 | 0.97 | 0.85 |
| 59 | 2.64 | Br 90% | 1.30 | 1.26 | 1.48 | 1.35 |
| 60 | 2.68 | Br 85% | 1.25 | 1.08 | 1.01 | 1.12 |
| 61 | 2.73 | Br 91% | 0.97 | 0.88 | 0.71 | 0.85 |
| 62 | 2.79 | Br 90% | 0.96 | 1.03 | 1.17 | 1.05 |
| 63 | 3.12 | Br 97% | 0.33 | 0.32 | 0.25 | 0.30 |
| 64 | 3.14 | Br 83% | 0.29 | 0.44 | 0.21 | 0.31 |
| 65 | 3.15 | Br 96% | 0.37 | 0.40 | 0.14 | 0.30 |
| 66 | 3.20 | Br 98% | 0.76 | 0.20 | 0.50 | 0.49 |
| 67 | 3.23 | Br 91% | 0.67 | 0.60 | 0.42 | 0.57 |
| 68 | 3.24 | Br 92% | 0.51 | 0.52 | 0.48 | 0.50 |
| 69 | 3.27 | Br 88% | 0.65 | 0.50 | 0.45 | 0.53 |
| 70 | 3.28 | Br 91% | 0.65 | 0.50 | 0.45 | 0.53 |
| 71 | 3.33 | Br 96% | 0.47 | 0.64 | 0.59 | 0.56 |
| 72 | 3.36 | Br 96% | 0.55 | 0.48 | 0.60 | 0.54 |
| 73 | 3.42 | Br 93% | 0.77 | 0.55 | 0.31 | 0.55 |
| 74 | 3.55 | Br 80% | 0.18 | 0.05 | 0.21 | 0.15 |
| 75 | 3.59 | Br 80% | 0.09 | 0.21 | 0.31 | 0.20 |
| 76 | 3.60 | Br 79% | 0.16 | 0.07 | 0.19 | 0.14 |
| 77 | 3.66 | Br 80% | 0.32 | 0.21 | 0.26 | 0.27 |
| 78 | 3.70 | Br 78% | 0.20 | 0.30 | 0.17 | 0.23 |
| 79 | 3.76 | Br 80% | 0.26 | 0.24 | 0.20 | 0.23 |
| 80 | 3.76 | Br 80% | 0.30 | 0.31 | 0.24 | 0.28 |
| 81 | 3.81 | Br 78% | 0.41 | 0.49 | 0.27 | 0.39 |
| 82 | 3.87 | Br 82% | 0.50 | 0.40 | 0.37 | 0.42 |
| 83 | 5.10 | Br 99% | 0.25 | 0.39 | 0.31 | 0.32 |
| 84 | 5.14 | Br 99% | 0.42 | 0.45 | 0.23 | 0.37 |
| 85 | 5.27 | Br 99% | 0.50 | 0.49 | 0.31 | 0.43 |
| 86 | 5.31 | Br 100% | 0.37 | 0.51 | 0.32 | 0.40 |
| 87 | 5.32 | Br 99% | 0.46 | 0.49 | 0.35 | 0.44 |
| 88 | 5.38 | Br 99% | 0.48 | 0.28 | 0.46 | 0.41 |
| 89 | 5.90 | Br 100% | 0.16 | 0.21 | 0.20 | 0.19 |
| 90 | 5.94 | Br 100% | 0.15 | 0.29 | 0.18 | 0.21 |
| 91 | 6.03 | Br 99% | 0.32 | 0.33 | 0.26 | 0.30 |
| 92 | 6.84 | Br 58% | −0.04 | −0.05 | 0.08 | 0.00 |
| 93 | 6.95 | Br 53% | 0.21 | 0.25 | −0.11 | 0.12 |
| 94 | 6.99 | Br 55% | −0.06 | 0.12 | −0.09 | −0.01 |
| 95 | 7.04 | Br 52% | −0.03 | 0.27 | 0.01 | 0.08 |
| 96 | 7.13 | Br 54% | 0.06 | 0.19 | −0.10 | 0.05 |
| 97 | 7.18 | Sb 52% | 0.14 | 0.35 | 0.00 | 0.16 |
| 98 | 7.22 | Sb 52% | 0.14 | 0.23 | 0.09 | 0.15 |
| 99 | 7.25 | Sb 55% | 0.16 | 0.26 | 0.11 | 0.18 |
| 100 | 7.34 | Sb 52% | 0.13 | 0.22 | 0.13 | 0.16 |
| 101 | 7.38 | Sb 50% | 0.10 | 0.21 | 0.18 | 0.16 |
| 102 | 7.49 | Br 58% | 0.01 | 0.27 | 0.05 | 0.11 |
| 103 | 7.57 | Br 54% | 0.12 | 0.20 | 0.13 | 0.15 |
| 104 | 7.66 | Sb 51% | 0.11 | 0.13 | 0.14 | 0.12 |
| 105 | 7.70 | Sb 51% | 0.14 | 0.07 | 0.27 | 0.16 |
| 106 | 7.80 | Sb 55% | 0.18 | 0.09 | 0.29 | 0.19 |
| 107 | 9.15 | Br 99% | −0.01 | −0.09 | −0.10 | −0.07 |
| 108 | 9.36 | Br 99% | −0.37 | 0.05 | −0.09 | −0.14 |

Over the whole mesh, with the branches numbered by frequency at each wave vector:

| Branch | Range (THz) | Mean γ | Its standard deviation | Heat capacity at 300 K (k) | Mostly |
| --- | --- | --- | --- | --- | --- |
| 1 | 0.07 to 0.38 | 4.29 | 1.12 | 0.983 | Br 70% |
| 2 | 0.09 to 0.51 | 2.98 | 0.78 | 0.996 | Br 72% |
| 3 | 0.14 to 0.55 | 3.22 | 0.90 | 1.000 | Br 73% |
| 4 | 0.41 to 0.60 | 2.85 | 0.64 | 0.999 | Br 74% |
| 5 | 0.44 to 0.65 | 2.80 | 0.50 | 0.999 | Br 75% |
| 6 | 0.56 to 0.69 | 2.82 | 0.48 | 0.999 | Br 76% |
| 7 | 0.62 to 0.73 | 2.77 | 0.44 | 0.999 | Br 77% |
| 8 | 0.66 to 0.77 | 2.67 | 0.36 | 0.999 | Br 76% |
| 9 | 0.71 to 0.80 | 2.72 | 0.31 | 0.999 | Br 78% |
| 10 | 0.76 to 0.85 | 2.69 | 0.30 | 0.999 | Br 78% |
| 11 | 0.80 to 0.88 | 2.65 | 0.26 | 0.998 | Br 79% |
| 12 | 0.84 to 0.91 | 2.76 | 0.26 | 0.998 | Br 80% |
| 13 | 0.87 to 0.96 | 2.60 | 0.25 | 0.998 | Br 80% |
| 14 | 0.91 to 0.97 | 2.64 | 0.24 | 0.998 | Br 81% |
| 15 | 0.94 to 1.00 | 2.54 | 0.22 | 0.998 | Br 81% |
| 16 | 0.98 to 1.04 | 2.57 | 0.20 | 0.998 | Br 82% |
| 17 | 1.01 to 1.08 | 2.56 | 0.18 | 0.998 | Br 82% |
| 18 | 1.05 to 1.11 | 2.53 | 0.17 | 0.998 | Br 84% |
| 19 | 1.07 to 1.12 | 2.48 | 0.15 | 0.997 | Br 83% |
| 20 | 1.09 to 1.16 | 2.51 | 0.16 | 0.997 | Br 84% |
| 21 | 1.13 to 1.19 | 2.54 | 0.16 | 0.997 | Br 84% |
| 22 | 1.16 to 1.22 | 2.52 | 0.17 | 0.997 | Br 83% |
| 23 | 1.19 to 1.24 | 2.56 | 0.16 | 0.997 | Br 85% |
| 24 | 1.22 to 1.27 | 2.59 | 0.17 | 0.997 | Br 83% |
| 25 | 1.24 to 1.31 | 2.54 | 0.13 | 0.997 | Br 84% |
| 26 | 1.27 to 1.32 | 2.46 | 0.15 | 0.996 | Br 82% |
| 27 | 1.30 to 1.37 | 2.51 | 0.14 | 0.996 | Br 82% |
| 28 | 1.34 to 1.39 | 2.50 | 0.13 | 0.996 | Br 81% |
| 29 | 1.37 to 1.42 | 2.51 | 0.14 | 0.996 | Br 80% |
| 30 | 1.40 to 1.47 | 2.42 | 0.11 | 0.996 | Br 77% |
| 31 | 1.46 to 1.51 | 2.47 | 0.12 | 0.995 | Br 78% |
| 32 | 1.49 to 1.54 | 2.37 | 0.15 | 0.995 | Br 73% |
| 33 | 1.52 to 1.56 | 2.35 | 0.14 | 0.995 | Br 69% |
| 34 | 1.55 to 1.59 | 2.40 | 0.16 | 0.995 | Br 70% |
| 35 | 1.57 to 1.62 | 2.34 | 0.14 | 0.995 | Br 64% |
| 36 | 1.60 to 1.64 | 2.28 | 0.19 | 0.994 | Br 59% |
| 37 | 1.63 to 1.68 | 2.28 | 0.11 | 0.994 | Br 63% |
| 38 | 1.65 to 1.72 | 2.29 | 0.15 | 0.994 | Br 57% |
| 39 | 1.67 to 1.75 | 2.27 | 0.14 | 0.994 | Br 53% |
| 40 | 1.71 to 1.77 | 2.21 | 0.17 | 0.994 | Br 54% |
| 41 | 1.75 to 1.81 | 2.10 | 0.20 | 0.993 | Rb 48% |
| 42 | 1.80 to 1.85 | 2.15 | 0.12 | 0.993 | Br 49% |
| 43 | 1.82 to 1.90 | 2.19 | 0.19 | 0.993 | Br 49% |
| 44 | 1.87 to 1.94 | 2.35 | 0.23 | 0.992 | Br 62% |
| 45 | 1.93 to 1.98 | 2.34 | 0.13 | 0.992 | Br 82% |
| 46 | 1.98 to 2.05 | 2.12 | 0.29 | 0.991 | Br 66% |
| 47 | 2.05 to 2.09 | 1.97 | 0.07 | 0.991 | Br 59% |
| 48 | 2.19 to 2.22 | 1.43 | 0.12 | 0.990 | Br 90% |
| 49 | 2.21 to 2.26 | 0.85 | 0.14 | 0.989 | Br 95% |
| 50 | 2.27 to 2.31 | 0.87 | 0.07 | 0.989 | Br 93% |
| 51 | 2.30 to 2.36 | 0.86 | 0.08 | 0.989 | Br 94% |
| 52 | 2.33 to 2.40 | 0.91 | 0.09 | 0.988 | Br 93% |
| 53 | 2.39 to 2.43 | 0.53 | 0.12 | 0.988 | Br 92% |
| 54 | 2.42 to 2.45 | 1.04 | 0.08 | 0.987 | Br 95% |
| 55 | 2.45 to 2.49 | 0.92 | 0.08 | 0.987 | Br 92% |
| 56 | 2.47 to 2.54 | 1.26 | 0.14 | 0.987 | Br 86% |
| 57 | 2.52 to 2.57 | 1.21 | 0.07 | 0.986 | Br 92% |
| 58 | 2.59 to 2.61 | 0.98 | 0.15 | 0.986 | Br 86% |
| 59 | 2.61 to 2.65 | 1.28 | 0.11 | 0.985 | Br 85% |
| 60 | 2.67 to 2.70 | 1.04 | 0.06 | 0.985 | Br 91% |
| 61 | 2.73 to 2.76 | 0.92 | 0.03 | 0.984 | Br 91% |
| 62 | 2.79 to 2.81 | 1.10 | 0.02 | 0.983 | Br 91% |
| 63 | 3.11 to 3.13 | 0.30 | 0.02 | 0.979 | Br 97% |
| 64 | 3.14 to 3.16 | 0.34 | 0.03 | 0.979 | Br 94% |
| 65 | 3.15 to 3.18 | 0.38 | 0.04 | 0.979 | Br 87% |
| 66 | 3.18 to 3.20 | 0.43 | 0.03 | 0.979 | Br 95% |
| 67 | 3.22 to 3.24 | 0.50 | 0.04 | 0.978 | Br 94% |
| 68 | 3.24 to 3.26 | 0.55 | 0.05 | 0.978 | Br 91% |
| 69 | 3.25 to 3.28 | 0.57 | 0.05 | 0.978 | Br 85% |
| 70 | 3.28 to 3.29 | 0.54 | 0.05 | 0.977 | Br 94% |
| 71 | 3.32 to 3.33 | 0.54 | 0.02 | 0.977 | Br 97% |
| 72 | 3.36 to 3.38 | 0.57 | 0.02 | 0.976 | Br 96% |
| 73 | 3.42 to 3.46 | 0.61 | 0.03 | 0.975 | Br 92% |
| 74 | 3.53 to 3.56 | 0.15 | 0.02 | 0.974 | Br 80% |
| 75 | 3.57 to 3.62 | 0.17 | 0.03 | 0.973 | Br 79% |
| 76 | 3.60 to 3.64 | 0.24 | 0.03 | 0.972 | Br 80% |
| 77 | 3.65 to 3.68 | 0.25 | 0.01 | 0.972 | Br 79% |
| 78 | 3.69 to 3.74 | 0.26 | 0.02 | 0.971 | Br 79% |
| 79 | 3.74 to 3.77 | 0.26 | 0.02 | 0.971 | Br 80% |
| 80 | 3.76 to 3.80 | 0.29 | 0.03 | 0.970 | Br 80% |
| 81 | 3.79 to 3.84 | 0.35 | 0.04 | 0.969 | Br 81% |
| 82 | 3.82 to 3.92 | 0.46 | 0.02 | 0.969 | Br 82% |
| 83 | 5.09 to 5.12 | 0.34 | 0.02 | 0.946 | Br 99% |
| 84 | 5.13 to 5.17 | 0.36 | 0.02 | 0.945 | Br 99% |
| 85 | 5.18 to 5.27 | 0.35 | 0.03 | 0.944 | Br 99% |
| 86 | 5.26 to 5.35 | 0.42 | 0.02 | 0.942 | Br 99% |
| 87 | 5.32 to 5.38 | 0.44 | 0.04 | 0.941 | Br 99% |
| 88 | 5.37 to 5.45 | 0.44 | 0.02 | 0.940 | Br 99% |
| 89 | 5.90 to 5.91 | 0.20 | 0.01 | 0.929 | Br 100% |
| 90 | 5.93 to 5.94 | 0.22 | 0.01 | 0.928 | Br 100% |
| 91 | 6.03 to 6.04 | 0.30 | 0.00 | 0.926 | Br 99% |
| 92 | 6.80 to 6.88 | −0.03 | 0.02 | 0.906 | Br 58% |
| 93 | 6.94 to 7.00 | 0.07 | 0.05 | 0.903 | Br 54% |
| 94 | 6.97 to 7.05 | 0.05 | 0.07 | 0.901 | Br 54% |
| 95 | 7.04 to 7.13 | 0.07 | 0.03 | 0.900 | Br 53% |
| 96 | 7.10 to 7.16 | 0.09 | 0.04 | 0.898 | Br 51% |
| 97 | 7.15 to 7.22 | 0.14 | 0.04 | 0.897 | Sb 51% |
| 98 | 7.20 to 7.28 | 0.14 | 0.02 | 0.895 | Sb 51% |
| 99 | 7.25 to 7.35 | 0.18 | 0.03 | 0.894 | Sb 53% |
| 100 | 7.33 to 7.43 | 0.18 | 0.04 | 0.892 | Sb 51% |
| 101 | 7.38 to 7.51 | 0.17 | 0.04 | 0.890 | Sb 51% |
| 102 | 7.49 to 7.60 | 0.12 | 0.03 | 0.887 | Br 55% |
| 103 | 7.55 to 7.65 | 0.13 | 0.03 | 0.885 | Br 53% |
| 104 | 7.64 to 7.74 | 0.14 | 0.02 | 0.883 | Br 51% |
| 105 | 7.68 to 7.85 | 0.17 | 0.02 | 0.882 | Sb 53% |
| 106 | 7.74 to 7.97 | 0.20 | 0.01 | 0.879 | Sb 55% |
| 107 | 9.15 to 9.17 | −0.07 | 0.00 | 0.839 | Br 99% |
| 108 | 9.33 to 9.36 | −0.15 | 0.01 | 0.833 | Br 100% |

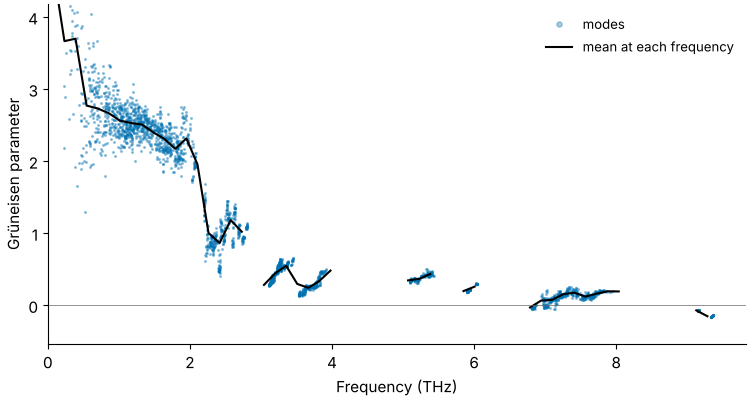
The volume Grüneisen parameters of 2,500 modes of S1 picked at random from the mesh, of which 15 lie outside the plot. A positive one softens as the crystal swells. Modes with a negative one hold 2.8% of the heat capacity at 300 K.

### Expansion to first order

Warming at a fixed cell builds up a thermal pressure, positive in compression, whose slope with temperature is Σ c·γᵢ/V over the modes, where c is a mode's heat capacity. Letting the cell yield turns that into α = S·Σ c·γ/V. At 300 K, Cv = 2.9058 k per atom and V = 34.259 Å³ per atom, so Cv/V = 1.1710 MPa/K.

| Direction | γ, weighted by heat capacity | Thermal pressure's slope (MPa/K) | α (10⁻⁶/K) |
| --- | --- | --- | --- |
| xx | 1.503 | 1.761 | 54.39 |
| yy | 1.435 | 1.681 | 52.00 |
| zz | 1.239 | 1.451 | 46.79 |
| yz | −0.140 | −0.163 | −37.55 |
| xz | 0.099 | 0.116 | 29.76 |
| xy | 0.045 | 0.053 | 15.23 |

The first three add up to a volume coefficient of 153.2×10⁻⁶/K, and the shears are engineering strains. The tensor's principal values are 22.2, 60.9, 70.1×10⁻⁶/K. Zero-point motion alone swells the static cell by 0.59% in volume. The heat capacity at constant pressure adds T·V·α·C·α, which is 0.1946 k per atom at 300 K.

| T (K) | γ = αBV/Cv | α along a (10⁻⁶/K) | along b | along c | α volume | Volume over the static one (%) | Cp (J/(K mol of atoms)) |
| --- | --- | --- | --- | --- | --- | --- | --- |
| 30 | 2.234 | 32.37 | 25.67 | 39.65 | 98.53 | 0.732 | 9.553 |
| 40 | 2.042 | 39.49 | 31.72 | 44.52 | 115.28 | 0.840 | 12.266 |
| 50 | 1.903 | 43.88 | 35.58 | 47.59 | 125.65 | 0.961 | 14.385 |
| 75 | 1.684 | 49.33 | 40.55 | 51.79 | 138.95 | 1.294 | 18.081 |
| 100 | 1.563 | 51.60 | 42.72 | 53.85 | 144.87 | 1.650 | 20.415 |
| 125 | 1.493 | 52.72 | 43.84 | 55.02 | 147.99 | 2.016 | 21.952 |
| 150 | 1.449 | 53.34 | 44.50 | 55.75 | 149.81 | 2.388 | 23.010 |
| 200 | 1.401 | 53.96 | 45.17 | 56.54 | 151.73 | 3.143 | 24.351 |
| 250 | 1.377 | 54.24 | 45.50 | 56.94 | 152.67 | 3.904 | 25.182 |
| 300 | 1.364 | 54.40 | 45.68 | 57.16 | 153.18 | 4.669 | 25.778 |
| 350 | 1.355 | 54.49 | 45.79 | 57.30 | 153.50 | 5.436 | 26.254 |

Under 30 K the mesh is too coarse for the few modes that count. By 400 K the strain from warming has passed 1.7% in the mean or 3% in one direction, and a theory of first order gives no value.

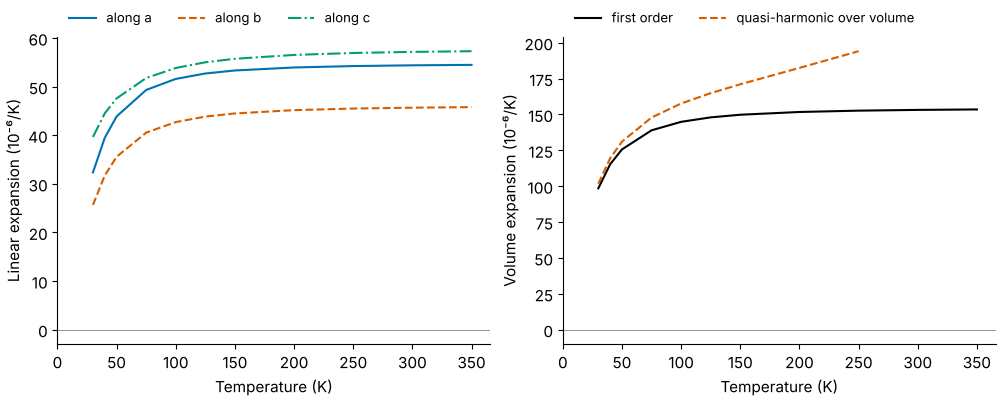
The coefficients of thermal expansion of S1, along the conventional cell's axes to first order (left) and of its volume (right). The first-order curves end before the strain from warming passes 1.7% in the mean or 3% in one direction. The quasi-harmonic curve ends where its least free energy leaves the volumes in the fit, or at 1,000 K.

### The quasi-harmonic approximation over volume

At each of these volumes the cell's shape and the atoms were relaxed in the static potential, and the phonons were calculated again. Energies are in meV per atom, the static one being measured from the static minimum.

| Change (%) | Volume (Å³/atom) | Static energy | Static pressure (GPa) | Lowest mode (THz) | Mean (THz) | Phonons' free energy at 0 K | 300 K | 600 K | 900 K | In the fit |
| --- | --- | --- | --- | --- | --- | --- | --- | --- | --- | --- |
| −3.5 | 33.060 | 1.52 | 0.427 | 0.07 | 3.249 | 20.16 | −69.88 | −249.20 | −468.67 | yes |
| −2.0 | 33.574 | 0.47 | 0.228 | 0.07 | 3.215 | 19.94 | −71.36 | −252.14 | −473.07 | yes |
| −1.0 | 33.917 | 0.11 | 0.109 | 0.07 | 3.193 | 19.81 | −72.38 | −254.17 | −476.11 | yes |
| 0.0 | 34.259 | 0.00 | 0.000 | 0.06 | 3.171 | 19.67 | −73.45 | −256.29 | −479.29 | yes |
| 1.0 | 34.602 | 0.11 | −0.099 | 0.06 | 3.150 | 19.54 | −74.49 | −258.35 | −482.37 | yes |
| 2.0 | 34.944 | 0.42 | −0.189 | 0.06 | 3.130 | 19.42 | −75.55 | −260.47 | −485.55 | yes |
| 3.5 | 35.458 | 1.22 | −0.306 | 0.05 | 3.103 | 19.25 | −77.04 | −263.43 | −489.99 | yes |
| 5.0 | 35.972 | 2.36 | −0.400 | 0.04 | 3.080 | 19.11 | −78.30 | −265.90 | −493.67 | yes |
| 7.0 | 36.657 | 4.22 | −0.461 | 0.09i | 3.066 | 19.02 | −79.05 | −267.38 | −495.86 | no |
| 9.5 | 37.514 | 6.90 | −0.544 | 0.10i | 3.040 | 18.86 | −80.45 | −270.17 | −500.06 | no |

Modes that are imaginary or under 0.1 THz are left out of the sums, and take their entropy with them. So the fit uses the longest run of volumes round the static one in which a real lowest mode keeps a third of its frequency, the share that is left out changes by under 0.05%, the cell relaxed, and the results lie on smooth curves.

The static energy is fitted by a third-order Birch–Murnaghan curve, which gives the calculated pressures within 0.01 GPa, and the phonons' free energy by a parabola, which misses it at 300 K by at most 0.096 meV per atom. Their sum F is least at the equilibrium volume. There B = V·∂²F/∂V², α = (∂s/∂V)/B with s the entropy, and Cp = Cv + T·V·B·α².

| T (K) | Volume (Å³/atom) | B (GPa) | α volume (10⁻⁶/K) | The same to first order | Cp (J/(K mol of atoms)) |
| --- | --- | --- | --- | --- | --- |
| 0 | 34.4579 | 10.1 | 0.0 | 0.0 | 0.000 |
| 50 | 34.5911 | 9.7 | 131.1 | 125.7 | 14.460 |
| 75 | 34.7127 | 9.5 | 147.9 | 138.9 | 18.139 |
| 100 | 34.8459 | 9.2 | 157.7 | 144.9 | 20.466 |
| 125 | 34.9864 | 8.9 | 164.9 | 148.0 | 22.007 |
| 150 | 35.1342 | 8.6 | 171.1 | 149.8 | 23.076 |
| 200 | 35.4458 | 8.0 | 182.5 | 151.7 | 24.466 |
| 250 | 35.7807 | 7.5 | 194.1 | 152.7 | 25.382 |

By 300 K the least free energy has left the volumes in the fit, and no value is given.

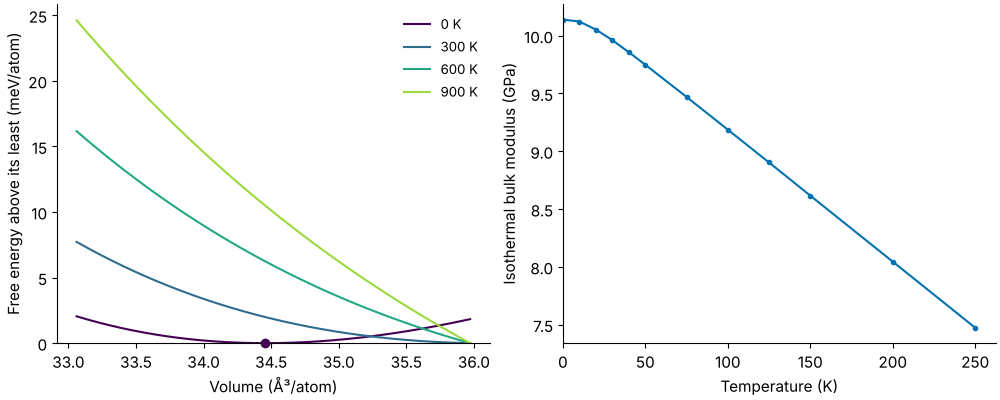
The fitted quasi-harmonic free energy of S1 against volume, each curve measured from its own lowest value, with a dot on each minimum that lies inside the range (left). The bulk modulus is the curvature at the minimum (right).

### Error bars

The first-order calculation was repeated with a supercell of 576 atoms, a mesh of 6×6×6 and strains of ±1.0%. Its lowest mode is 0.08 THz. At 300 K the two runs give the following.

| Run | α along a (10⁻⁶/K) | along b | along c | α volume | γ = αBV/Cv | Static B (GPa) | Cp (J/(K mol of atoms)) | Entropy (J/(K mol of atoms)) |
| --- | --- | --- | --- | --- | --- | --- | --- | --- |
| Main | 54.40 | 45.68 | 57.16 | 153.18 | 1.36 | 10.42 | 25.78 | 49.37 |
| Repeated | 57.73 | 48.56 | 55.29 | 153.13 | 1.36 | 10.43 | 25.79 | 49.39 |

The route over volume ends at 250 K, so the two theories' difference there is carried to 300 K in proportion to the temperature.

The potential was tested against r²SCAN+rVV10 in a cell of 36 atoms of S1, at rest and with every atom moved at random by about 0.06 Å along each axis, one way and then the opposite way. The part of the forces that changes sign is harmonic, and the part that keeps its sign is anharmonic.

| Part | DFT's rms force (eV/Å) | The potential's over DFT's, by least squares | Rms miss |
| --- | --- | --- | --- |
| Harmonic | 0.5218 | 1.01 | 2% |
| Anharmonic | 0.1599 | 0.99 | 2% |

Scaling each set of constants to match DFT gives a further row. The expansion goes as the cubic constants over the square of the harmonic ones, γ as their plain ratio, B as the harmonic ones, and the entropy as −1.5R times their logarithm.

| Value | Source | Arithmetic | Change |
| --- | --- | --- | --- |
| Volume expansion, first order (10⁻⁶/K) | supercell, mesh and strain | 153.13 − 153.18 | −0.05 |
| Volume expansion, first order (10⁻⁶/K) | the two theories | (194.10 − 152.67) × 300/250 | 49.72 |
| Volume expansion, first order (10⁻⁶/K) | the potential against DFT | 153.18 × (1.01²/0.99 − 1) | 4.66 |
| Grüneisen parameter, αBV/Cv | supercell, mesh and strain | 1.36 − 1.36 | 0.00 |
| Grüneisen parameter, αBV/Cv | the two theories | 49.72 × 0.0089, which is BV/Cv in 10⁶ K | 0.44 |
| Grüneisen parameter, αBV/Cv | the potential against DFT | 1.36 × (1.01/0.99 − 1) | 0.03 |
| Cp (J/(K mol of atoms)) | supercell, mesh and strain | 25.79 − 25.78 | 0.01 |
| Cp (J/(K mol of atoms)) | the expansion's bar | 2 × 49.94/153.18 × 1.62, which is Cp − Cv | 1.06 |
| Vibrational entropy (J/(K mol of atoms)) | supercell, mesh and strain | 49.39 − 49.37 | 0.02 |
| Vibrational entropy (J/(K mol of atoms)) | the potential against DFT | 1.5R × ln 1.01 | 0.12 |
| Static bulk modulus (GPa) | supercell, mesh and strain | 10.43 − 10.42 | 0.01 |
| Static bulk modulus (GPa) | the potential against DFT | 10.42 × (1/1.01 − 1) | −0.10 |

A value's bar is the root of the sum of the squares of its changes, and at least one in the last place that is printed.

## The polymorph's values

| At 300 K | Value | Error bar | The bar covers |
| --- | --- | --- | --- |
| Volume expansion, first order (10⁻⁶/K) | 153.2 | ±49.9 | supercell, mesh and strain; the two theories; the potential against DFT |
| Grüneisen parameter, αBV/Cv | 1.36 | ±0.44 | supercell, mesh and strain; the two theories; the potential against DFT |
| Cp (J/(K mol of atoms)) | 25.78 | ±1.06 | supercell, mesh and strain; the expansion's bar |
| Vibrational entropy (J/(K mol of atoms)) | 49.37 | ±0.12 | supercell, mesh and strain; the potential against DFT |
| Static bulk modulus (GPa) | 10.4 | ±0.1 | supercell, mesh and strain; the potential against DFT |
| Cp (J/(g K)) | 0.299 | ±0.012 | supercell, mesh and strain; the expansion's bar |
| Debye temperature of the hot limit, from the mean square frequency (K) | 243 | not calculated | nothing |

The linear expansion of S1 at 300 K, to first order and in 10⁻⁶/K, is:

| Run | Along a | Along b | Along c | Least principal value | Middle | Greatest |
| --- | --- | --- | --- | --- | --- | --- |
| Main | 54.4 | 45.7 | 57.2 | 22.2 | 60.9 | 70.1 |
| Repeated with other settings | 57.7 | 48.6 | 55.3 | 20.8 | 60.4 | 72.0 |

As a test, six supercells were drawn from the harmonic phonons' own distribution of displacements, with zero-point motion. This is the rms force that the harmonic constants miss in them, as a share of the whole, at the first of 100, 300 and 600 K where it passes 40%. The test's supercell is smaller than the phonons', and has harmonic constants of its own. A large share need not shift an element's mean frequency much.

| T (K) | All atoms of S1 | Br | Rb | Sb |
| --- | --- | --- | --- | --- |
| 300 | 43% | 46% | 53% | 36% |

No bar covers anharmonicity beyond the quasi-harmonic level or the functional's error. The test against DFT enters only as overall ratios of the forces in a fixed cell, and strains nothing, so the potential's error can be far over these bars, most of all in the bulk modulus. In S1 43% of the rms force at 300 K isn't harmonic, so its values at that temperature and above are rough. No separate long-range electric term is added to the phonons, so the splitting of longitudinal from transverse optical modes is missing at Γ and rough near it. Values above room temperature assume that the phase survives.
